# The melt: density, structure, diffusion, conductivity and viscosity: Sc2SnI8, polymorph F1

The nominal charges in Sc2SnI8 are Sc +3, Sn +2 and I -1.

Classical molecular dynamics of the melt in a learned interatomic potential, with diffusion from mean squared displacements and viscosity from the Green–Kubo relation. A melt has no memory of a polymorph, so this holds for the composition. The box holds 396 atoms for 82 ps, so the melt cannot part into two liquids or lose a gas as a real one might, and diffusion in so small a box is somewhat too slow. The nuclei are classical, and the potential has no explicit electrons.

A box of 396 atoms was melted at 1791 K and drawn out into a cube. Copies were run at 1.05, 1.2 and 1.35 times 1140 K, from which a slab of polymorph F1 showed signs of melting beside its melt in the runs on the crystal. The melting point may lie well below that. Each settled for 12 ps and was measured for 20 ps at zero pressure, and then ran for 50 ps at its mean volume with a weak thermostat. The time step was 3 fs.

A run is left out if it swelled to over 2.5 times the volume of the crystal at rest, as when something boils off, or if its volume drifted steadily by over 6% from the first three tenths of the measured stretch to the last three. So is any run hotter than one that swelled.

| T (K) | Volume over the crystal's | Drift (%) | Kept |
| --- | --- | --- | --- |
| 1200 | 1.49 ± 0.02 | -3.4 | yes |
| 1370 | 1.79 ± 0.03 | 1.9 | yes |
| 1540 | 1.88 ± 0.09 | 11.0 | no |

At 1200 K the volume still changed by over 3%, so the values there are rough.

## Density and heat capacity

The enthalpy is measured from the crystal at rest, whose volume is 38.19 Å³ per atom. Errors are from five blocks, and are doubled, since a melt's blocks are correlated. The density is 1.66054 × 111.260/V, where 111.260 is the mean atomic mass.

| T set (K) | T found (K) | Enthalpy (meV/atom) | V (Å³/atom) | Density (g/cm³) |
| --- | --- | --- | --- | --- |
| 1200 | 1205 | 500.8 ± 8.1 | 56.93 ± 0.80 | 3.245 ± 0.046 |
| 1370 | 1374 | 578.0 ± 10.0 | 68.21 ± 1.30 | 2.708 ± 0.052 |

A melt that is still settling, or boiling, shows a drift. These are successive tenths of each measured stretch, as the enthalpy and V.

| Tenth | 1200 K | 1370 K |
| --- | --- | --- |
| 1 | 516.0, 57.85 | 565.0, 65.56 |
| 2 | 507.4, 58.59 | 566.6, 66.25 |
| 3 | 485.5, 57.85 | 562.6, 68.48 |
| 4 | 491.6, 57.07 | 573.5, 68.86 |
| 5 | 499.0, 57.14 | 584.4, 69.68 |
| 6 | 509.3, 56.17 | 572.1, 70.12 |
| 7 | 494.6, 56.27 | 595.3, 69.11 |
| 8 | 495.8, 55.88 | 587.5, 67.63 |
| 9 | 501.0, 55.37 | 590.9, 68.82 |
| 10 | 508.0, 57.13 | 582.5, 67.60 |

A straight line's slope is Σ (T − T̄) y / Σ (T − T̄)², with the temperatures found, and its error is from the points' errors or their scatter, whichever is larger. With y = ln V the expansion is 15.28/14280 = 1070 ± 140 × 10⁻⁶/K, and with y the enthalpy the heat capacity is 6526/14280 = 0.4570 meV/K per atom, or 5.30 ± 0.88 k.

## Structure

g(r) is the density of one element's atoms at a distance r from another's, over their mean density. It was gathered in steps of 0.05 Å, and is printed in steps of 0.1 Å from the first that isn't empty.

At 1200 K:

| r (Å) | Sc–Sc | Sc–Sn | Sc–I | Sn–Sn | Sn–I | I–I |
| --- | --- | --- | --- | --- | --- | --- |
| 2.35 | 0 | 0 | 0.03 | 0 | 0 | 0 |
| 2.45 | 0 | 0 | 0.57 | 0 | 0.04 | 0 |
| 2.55 | 0 | 0 | 2.90 | 0 | 0.42 | 0 |
| 2.65 | 0 | 0 | 6.11 | 0 | 1.40 | 0 |
| 2.75 | 0 | 0 | 7.72 | 0.03 | 2.70 | 0 |
| 2.85 | 0.01 | 0.01 | 6.87 | 0.05 | 3.73 | 0 |
| 2.95 | 0 | 0.01 | 5.19 | 0.02 | 3.54 | 0 |
| 3.05 | 0 | 0.02 | 3.35 | 0 | 3.26 | 0 |
| 3.15 | 0.06 | 0.03 | 2.11 | 0.15 | 2.69 | 0.02 |
| 3.25 | 0.09 | 0.05 | 1.35 | 0.08 | 2.16 | 0.07 |
| 3.35 | 0.26 | 0.16 | 0.76 | 0.15 | 1.76 | 0.18 |
| 3.45 | 0.50 | 0.27 | 0.49 | 0.18 | 1.41 | 0.44 |
| 3.55 | 0.79 | 0.35 | 0.34 | 0.21 | 1.23 | 0.77 |
| 3.65 | 1.11 | 0.63 | 0.28 | 0.38 | 1.12 | 1.19 |
| 3.75 | 1.25 | 0.73 | 0.22 | 0.29 | 0.96 | 1.62 |
| 3.85 | 1.30 | 0.83 | 0.19 | 0.37 | 0.86 | 1.96 |
| 3.95 | 1.44 | 1.02 | 0.18 | 0.78 | 0.79 | 2.16 |
| 4.05 | 1.49 | 1.24 | 0.18 | 0.78 | 0.72 | 2.27 |
| 4.15 | 1.51 | 1.29 | 0.20 | 0.92 | 0.67 | 2.20 |
| 4.25 | 1.52 | 1.45 | 0.24 | 0.95 | 0.67 | 2.09 |
| 4.35 | 1.35 | 1.42 | 0.25 | 0.94 | 0.64 | 1.93 |
| 4.45 | 1.21 | 1.57 | 0.31 | 0.98 | 0.65 | 1.77 |
| 4.55 | 1.07 | 1.45 | 0.33 | 0.87 | 0.62 | 1.57 |
| 4.65 | 0.86 | 1.38 | 0.40 | 1.11 | 0.61 | 1.40 |
| 4.75 | 0.77 | 1.18 | 0.42 | 1.10 | 0.59 | 1.24 |
| 4.85 | 0.74 | 1.19 | 0.51 | 0.83 | 0.67 | 1.10 |
| 4.95 | 0.67 | 1.20 | 0.57 | 1.01 | 0.68 | 0.98 |
| 5.05 | 0.59 | 1.06 | 0.63 | 0.87 | 0.69 | 0.90 |
| 5.15 | 0.61 | 1.08 | 0.71 | 0.77 | 0.74 | 0.85 |
| 5.25 | 0.60 | 1.05 | 0.81 | 1.05 | 0.76 | 0.81 |
| 5.35 | 0.60 | 1.12 | 0.84 | 0.89 | 0.79 | 0.80 |
| 5.45 | 0.56 | 0.96 | 0.95 | 0.95 | 0.80 | 0.79 |
| 5.55 | 0.55 | 0.94 | 1.00 | 1.07 | 0.88 | 0.80 |
| 5.65 | 0.43 | 1.02 | 1.07 | 0.94 | 0.90 | 0.81 |
| 5.75 | 0.47 | 0.88 | 1.13 | 0.84 | 0.93 | 0.81 |
| 5.85 | 0.41 | 0.96 | 1.19 | 0.87 | 0.99 | 0.79 |
| 5.95 | 0.39 | 0.92 | 1.23 | 0.98 | 1.02 | 0.78 |

At 1370 K:

| r (Å) | Sc–Sc | Sc–Sn | Sc–I | Sn–Sn | Sn–I | I–I |
| --- | --- | --- | --- | --- | --- | --- |
| 2.35 | 0 | 0 | 0.07 | 0 | 0 | 0 |
| 2.45 | 0 | 0 | 0.98 | 0 | 0.07 | 0 |
| 2.55 | 0 | 0 | 4.09 | 0 | 0.60 | 0 |
| 2.65 | 0 | 0.01 | 7.79 | 0 | 2.09 | 0 |
| 2.75 | 0 | 0 | 8.69 | 0 | 3.55 | 0 |
| 2.85 | 0.01 | 0 | 7.36 | 0.07 | 4.30 | 0 |
| 2.95 | 0 | 0.02 | 5.48 | 0.03 | 4.08 | 0 |
| 3.05 | 0 | 0.03 | 3.52 | 0 | 3.49 | 0 |
| 3.15 | 0.07 | 0.07 | 2.15 | 0.08 | 2.79 | 0.03 |
| 3.25 | 0.12 | 0.09 | 1.34 | 0.27 | 2.16 | 0.08 |
| 3.35 | 0.34 | 0.17 | 0.90 | 0.28 | 1.76 | 0.20 |
| 3.45 | 0.53 | 0.27 | 0.59 | 0.33 | 1.47 | 0.44 |
| 3.55 | 0.87 | 0.44 | 0.41 | 0.52 | 1.24 | 0.76 |
| 3.65 | 1.10 | 0.61 | 0.33 | 0.57 | 1.08 | 1.19 |
| 3.75 | 1.23 | 0.75 | 0.25 | 0.57 | 0.95 | 1.60 |
| 3.85 | 1.57 | 0.88 | 0.24 | 0.97 | 0.94 | 1.93 |
| 3.95 | 1.61 | 0.91 | 0.24 | 1.07 | 0.92 | 2.17 |
| 4.05 | 1.76 | 1.21 | 0.24 | 1.18 | 0.73 | 2.28 |
| 4.15 | 1.63 | 1.24 | 0.24 | 1.03 | 0.74 | 2.22 |
| 4.25 | 1.58 | 1.36 | 0.25 | 1.48 | 0.66 | 2.19 |
| 4.35 | 1.44 | 1.30 | 0.32 | 1.50 | 0.70 | 2.03 |
| 4.45 | 1.31 | 1.23 | 0.32 | 1.45 | 0.65 | 1.87 |
| 4.55 | 1.18 | 1.34 | 0.38 | 1.25 | 0.69 | 1.67 |
| 4.65 | 1.03 | 1.28 | 0.46 | 1.34 | 0.66 | 1.49 |
| 4.75 | 0.98 | 1.13 | 0.45 | 1.25 | 0.65 | 1.34 |
| 4.85 | 0.82 | 1.04 | 0.52 | 1.23 | 0.67 | 1.21 |
| 4.95 | 0.78 | 1.11 | 0.57 | 1.42 | 0.65 | 1.10 |
| 5.05 | 0.80 | 1.10 | 0.66 | 1.27 | 0.70 | 0.99 |
| 5.15 | 0.76 | 1.01 | 0.70 | 1.30 | 0.72 | 0.92 |
| 5.25 | 0.69 | 1.08 | 0.78 | 1.24 | 0.76 | 0.90 |
| 5.35 | 0.67 | 1.03 | 0.83 | 0.99 | 0.80 | 0.83 |
| 5.45 | 0.64 | 0.97 | 0.91 | 1.13 | 0.79 | 0.83 |
| 5.55 | 0.58 | 0.91 | 0.97 | 1.19 | 0.87 | 0.82 |
| 5.65 | 0.62 | 0.94 | 1.03 | 1.30 | 0.88 | 0.81 |
| 5.75 | 0.56 | 0.91 | 1.09 | 1.20 | 0.93 | 0.81 |
| 5.85 | 0.47 | 0.86 | 1.16 | 1.04 | 0.98 | 0.79 |
| 5.95 | 0.51 | 0.86 | 1.23 | 1.11 | 1.02 | 0.78 |

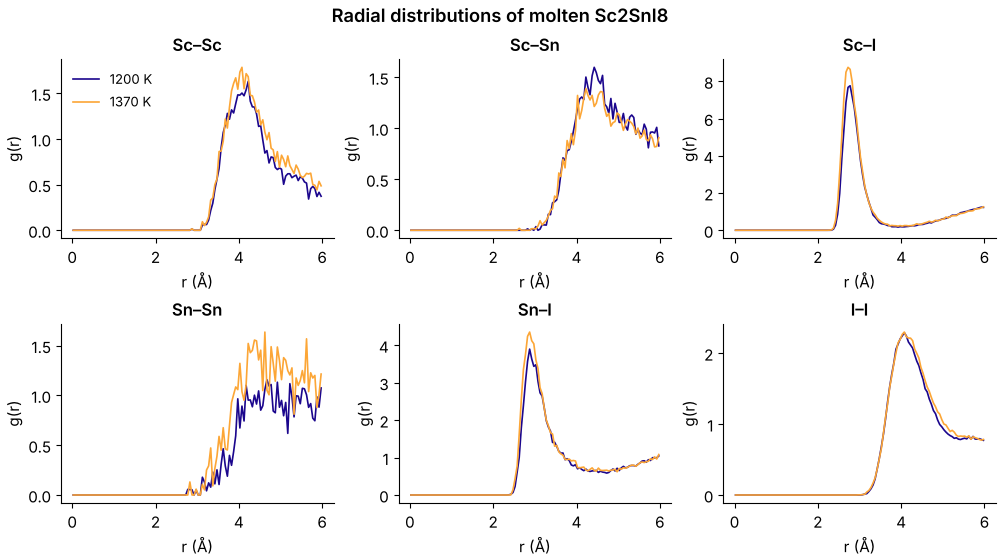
The radial distribution of each pair of elements in molten Sc2SnI8, at 1200 and 1370 K.

The number of neighbours is the integral of 4πr²ρ g(r) out to the minimum after the first peak, on the finer steps. A peak under 0.8 doesn't count, and a pair is left out unless g(r), smoothed, then falls to under 1 and under 0.6 of the peak within the range gathered.

| T (K) | Pair | Peak (Å) | Height | Minimum (Å) | Of the second round the first | Of the first round the second |
| --- | --- | --- | --- | --- | --- | --- |
| 1200 | Sc–I | 2.78 | 7.8 | 3.95 | 5.15 | 1.29 |
| 1370 | Sc–I | 2.73 | 8.7 | 3.95 | 4.88 | 1.22 |
| 1200 | Sn–I | 2.88 | 3.9 | 4.75 | 5.98 | 0.75 |
| 1370 | Sn–I | 2.88 | 4.4 | 4.80 | 5.55 | 0.69 |

## Diffusion

The mean squared displacement of Sc, in Å²:

| Time (ps) | 1200 K | 1370 K |
| --- | --- | --- |
| 0.1 | 0.23 | 0.25 |
| 0.2 | 0.46 | 0.52 |
| 0.3 | 0.68 | 0.81 |
| 0.4 | 0.89 | 1.07 |
| 0.7 | 1.59 | 2.04 |
| 1.2 | 2.81 | 3.99 |
| 1.9 | 4.46 | 6.97 |
| 3.1 | 7.10 | 12.30 |
| 5.0 | 11.05 | 20.97 |
| 7.5 | 16.19 | 33.15 |
| 10.0 | 21.30 | 45.48 |
| 12.5 | 27.08 | 57.91 |
| 15.0 | 32.82 | 70.59 |
| 17.5 | 38.95 | 83.81 |
| 20.0 | 45.47 | 96.27 |

The mean squared displacement of Sn, in Å²:

| Time (ps) | 1200 K | 1370 K |
| --- | --- | --- |
| 0.1 | 0.21 | 0.22 |
| 0.2 | 0.56 | 0.62 |
| 0.3 | 0.96 | 1.10 |
| 0.4 | 1.36 | 1.60 |
| 0.7 | 2.56 | 3.26 |
| 1.2 | 4.61 | 6.31 |
| 1.9 | 7.37 | 10.76 |
| 3.1 | 12.00 | 18.56 |
| 5.0 | 18.99 | 30.82 |
| 7.5 | 28.02 | 48.10 |
| 10.0 | 35.94 | 65.30 |
| 12.5 | 43.97 | 83.89 |
| 15.0 | 52.60 | 102.84 |
| 17.5 | 62.18 | 121.64 |
| 20.0 | 71.10 | 142.33 |

The mean squared displacement of I, in Å²:

| Time (ps) | 1200 K | 1370 K |
| --- | --- | --- |
| 0.1 | 0.20 | 0.22 |
| 0.2 | 0.61 | 0.70 |
| 0.3 | 1.04 | 1.24 |
| 0.4 | 1.45 | 1.78 |
| 0.7 | 2.67 | 3.52 |
| 1.2 | 4.67 | 6.71 |
| 1.9 | 7.35 | 11.26 |
| 3.1 | 11.56 | 18.88 |
| 5.0 | 17.77 | 30.45 |
| 7.5 | 25.48 | 45.84 |
| 10.0 | 32.77 | 60.75 |
| 12.5 | 40.31 | 75.87 |
| 15.0 | 47.89 | 91.18 |
| 17.5 | 55.87 | 106.21 |
| 20.0 | 64.01 | 120.95 |

D is a sixth of the slope between a tenth and four tenths of the run, with an error from resampling the atoms. The table has it in 10⁻⁵ cm²/s, which is a tenth of an Å²/ps.

| Element | 1200 K | 1370 K |
| --- | --- | --- |
| Sc | 3.81 ± 0.29 | 8.37 ± 0.63 |
| Sn | 5.73 ± 0.65 | 12.33 ± 1.03 |
| I | 5.10 ± 0.19 | 10.04 ± 0.38 |

## Ionic conductivity

If the ions moved independently with their nominal charges, σ would be Σ N q² D / (V kT), which is 16.02 S/cm when q is in e, D in Å²/ps, V in Å³ and kT in eV. At 1200 K that is 16.02 × (72 × 3² × 0.3806 + 36 × 2² × 0.5730 + 288 × 1² × 0.5097)/(22546 × 0.1034) = 3.27 S/cm. Ions that are bound in a complex move together and carry less. So the second value uses the growth of the squared total dipole, Σ q r, between 1 and 3 ps, in the place of 6 t Σ N q² D. Its error is from five blocks.

| T (K) | Independent (S/cm) | Dipole's growth over 6 t V (e²/Å ps) | Together (S/cm) |
| --- | --- | --- | --- |
| 1200 | 3.27 ± 0.15 | 3.46e-3 ± 7.83e-4 | 0.54 ± 0.12 |
| 1370 | 5.07 ± 0.23 | 3.28e-3 ± 6.21e-4 | 0.45 ± 0.08 |

## Viscosity

The viscosity is V/kT times the integral of a shear stress's correlation with itself. Five independent shear stresses were followed, each in two halves of the run, and the error is the standard error of those ten. The table has the integral in mPa s against its upper limit.

| Limit (ps) | 1200 K | 1370 K |
| --- | --- | --- |
| 0.2 | 0.68 ± 0.03 | 0.43 ± 0.02 |
| 0.4 | 0.69 ± 0.05 | 0.38 ± 0.03 |
| 0.6 | 0.75 ± 0.07 | 0.38 ± 0.04 |
| 0.8 | 0.76 ± 0.09 | 0.41 ± 0.03 |
| 1.0 | 0.80 ± 0.09 | 0.42 ± 0.03 |
| 1.2 | 0.80 ± 0.11 | 0.42 ± 0.04 |
| 1.4 | 0.77 ± 0.13 | 0.42 ± 0.04 |
| 1.6 | 0.78 ± 0.14 | 0.44 ± 0.04 |
| 1.8 | 0.74 ± 0.16 | 0.47 ± 0.05 |
| 2.0 | 0.73 ± 0.18 | 0.48 ± 0.06 |
| 2.2 | 0.73 ± 0.19 | 0.50 ± 0.08 |
| 2.4 | 0.75 ± 0.20 | 0.54 ± 0.08 |
| 2.6 | 0.73 ± 0.21 | 0.54 ± 0.10 |
| 2.8 | 0.73 ± 0.23 | 0.55 ± 0.10 |
| 3.0 | 0.80 ± 0.23 | 0.59 ± 0.10 |
| 3.2 | 0.79 ± 0.23 | 0.60 ± 0.11 |
| 3.4 | 0.79 ± 0.25 | 0.63 ± 0.11 |
| 3.6 | 0.79 ± 0.27 | 0.67 ± 0.12 |
| 3.8 | 0.82 ± 0.28 | 0.68 ± 0.13 |
| 4.0 | 0.86 ± 0.28 | 0.70 ± 0.14 |

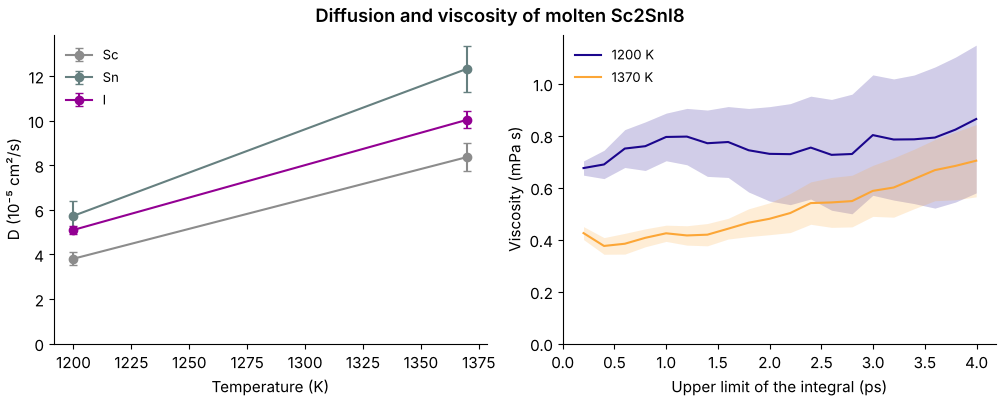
Each element's diffusion coefficient in molten Sc2SnI8 against temperature (left), and the Green–Kubo integral of its shear stress with its standard error (right). Its noise grows with the limit, so a viscosity is read from the first stretch that rises by under 15%, if there is one, and leaves out any later drift.

Noise grows with the limit, so the value taken is the mean over the first stretch, from 0.6, 1, 1.4 or 2 ps to twice that, in which the integral rises by under 15%. Half that stretch's change is added to its error in quadrature. Failing such a stretch the last is used, and gives only a lower limit if the rise is larger than the error. At 1200 K it is 0.78 ± 0.09 mPa s, from 0.6 to 1.2 ps. At 1370 K it is 0.41 ± 0.04 mPa s, from 0.6 to 1.2 ps.
